# Charges and bonding: Zn3Ag2As2O9, polymorph S1

The nominal charges in Zn3Ag2As2O9 are Zn +2, Ag +1, As +5 and O -2.

Values are for ordering S1 (P1) alone. It stands for 100% of this polymorph's weight at 300 K, which includes any orderings that have no DFT of their own.

Bader's analysis divides space at the surfaces across which the electron density has no gradient, so that each nucleus has a basin. The basins were found in the density of all electrons, rebuilt from the projector-augmented waves, with the weights of Yu and Trinkle in critic2. The smooth valence density was then added up in them, since a grid can't resolve the cusps at the nuclei.

The cell has 16 atoms, and these vectors in Å, which fix the axes x, y and z and all fractional coordinates: a₁ = (5.6437, 0.0082, 0.0279); a₂ = (-0.7752, 5.7068, -0.0205); a₃ = (-1.5955, -1.9149, 6.2382). The density is that of r²SCAN+rVV10 in VASP at 600 eV, on a 4×4×4 mesh of k-points, and is tabulated on a grid of 96×96×120 points.

```
       N       E                     dE             d eps       ncg     rms          rms(c)
DAV:   1    -0.163975914621E+03   -0.16398E+03   -0.37423E+00 11040   0.235E+01    0.208E+00
DAV:   2    -0.163928206655E+03    0.47708E-01   -0.56425E-01 10816   0.207E+01    0.925E-01
DAV:   3    -0.163929972058E+03   -0.17654E-02   -0.64971E-02 12296   0.425E+00    0.474E-01
DAV:   4    -0.163929716490E+03    0.25557E-03   -0.87595E-03 12176   0.130E+00    0.169E-01
DAV:   5    -0.163929486539E+03    0.22995E-03   -0.10813E-03 12312   0.621E-01    0.399E-02
DAV:   6    -0.163929457684E+03    0.28856E-04   -0.26767E-04 11624   0.316E-01    0.173E-02
DAV:   7    -0.163929468473E+03   -0.10789E-04   -0.48324E-05  9040   0.115E-01    0.798E-03
DAV:   8    -0.163929467866E+03    0.60624E-06   -0.46589E-06  5200   0.649E-02
   1 F= -.16392947E+03 E0= -.16392947E+03  d E =-.377191E-20
```

This is critic2's table, with the atoms in order of atomic number. Volumes are in bohr³, each of 0.14818 Å³. The last column has the valence electrons in each basin, and the columns cp, ncp and mult, which label the sites, aren't used. Nor are Pop and Lap, the sums of the whole density and its Laplacian, which the cusps spoil.

```
* Integrated atomic properties
# Integrable properties 1 to 4
# Id   cp   ncp   Name  Z   mult     Volume            Pop             Lap          electrons
  1    1    1      O    8   --   9.08583656E+01  9.23478787E+00  7.19961163E-01  7.23350284E+00
  2    2    2      O    8   --   9.17368529E+01  9.26988762E+00  3.64248705E-02  7.22723886E+00
  3    3    3      O    8   --   9.24357447E+01  9.21221883E+00  9.41855308E-01  7.21362481E+00
  4    4    4      O    8   --   8.37139090E+01  9.22790830E+00 -1.06588585E+00  7.23088165E+00
  5    5    5      O    8   --   8.77912779E+01  9.21290708E+00 -1.40941485E-01  7.21666885E+00
  6    6    6      O    8   --   8.07690023E+01  9.20533672E+00  2.73609021E+00  7.21770023E+00
  7    7    7      O    8   --   9.00858082E+01  9.22442526E+00  6.20679452E-01  7.22711837E+00
  8    8    8      O    8   --   9.38779608E+01  9.19609824E+00  2.22835801E+00  7.20475904E+00
  9    9    9      O    8   --   9.09116020E+01  9.26383743E+00 -1.07993317E+00  7.22474724E+00
  10   10   10     Zn   30  --   7.17057720E+01  2.83831749E+01 -1.34087830E+00  1.06716011E+01
  11   11   11     Zn   30  --   6.48286134E+01  2.95947754E+01 -1.41711381E+00  1.06353681E+01
  12   12   12     Zn   30  --   6.57251976E+01  2.89225823E+01 -7.93250292E-01  1.06197289E+01
  13   13   13     As   33  --   5.13516597E+01  3.08189171E+01 -1.78660828E+00  1.22162470E+01
  14   14   14     As   33  --   5.11832843E+01  3.13361272E+01  9.74894645E-01  1.22048002E+01
  15   15   15     Ag   47  --   1.25724923E+02  4.99688956E+01 -1.29248712E+00  1.83331540E+01
  16   16   16     Ag   47  --   1.23931394E+02  4.48388091E+01  6.58834649E-01  1.83228570E+01
------------------------------------------------------------------------------------------------
  Sum                            1.35663137E+03  3.26910689E+02 -1.97343253E-11  1.57999998E+02
```

critic2 took 3.3 s, reading the grids included, with 16 threads (Intel(R) Xeon(R) Processor).

The basins hold 158.000 of the cell's 158 valence electrons, and fill 201.03 of its 201.03 Å³. An atom's charge is the valence count that the calculation gives it, less the electrons N in its basin. Its radius is that of a sphere of the basin's volume.

| Site | Atoms | Fractional position | Valence | N | Charge (e) | Volume (Å³) | Radius (Å) |
| --- | --- | --- | --- | --- | --- | --- | --- |
| Zn1 | 1 | 0.499 0.529 0.671 | 12 | 10.672 | +1.328 | 10.63 | 1.36 |
| Zn2 | 1 | 0.844 0.229 0.822 | 12 | 10.635 | +1.365 | 9.61 | 1.32 |
| Zn3 | 1 | 0.200 0.977 0.556 | 12 | 10.620 | +1.380 | 9.74 | 1.32 |
| Ag1 | 1 | 0.582 0.856 0.275 | 19 | 18.333 | +0.667 | 18.63 | 1.64 |
| Ag2 | 1 | 0.411 0.347 0.068 | 19 | 18.323 | +0.677 | 18.36 | 1.64 |
| As1 | 1 | 0.019 0.810 0.989 | 15 | 12.216 | +2.784 | 7.61 | 1.22 |
| As2 | 1 | 0.924 0.418 0.408 | 15 | 12.205 | +2.795 | 7.58 | 1.22 |
| O1 | 1 | 0.500 0.213 0.707 | 6 | 7.234 | -1.234 | 13.46 | 1.48 |
| O2 | 1 | 0.832 0.314 0.141 | 6 | 7.227 | -1.227 | 13.59 | 1.48 |
| O3 | 1 | 0.194 0.959 0.242 | 6 | 7.214 | -1.214 | 13.70 | 1.48 |
| O4 | 1 | 0.079 0.001 0.840 | 6 | 7.231 | -1.231 | 12.41 | 1.44 |
| O5 | 1 | 0.107 0.543 0.898 | 6 | 7.217 | -1.217 | 13.01 | 1.46 |
| O6 | 1 | 0.924 0.178 0.513 | 6 | 7.218 | -1.218 | 11.97 | 1.42 |
| O7 | 1 | 0.719 0.588 0.484 | 6 | 7.227 | -1.227 | 13.35 | 1.47 |
| O8 | 1 | 0.706 0.761 0.954 | 6 | 7.205 | -1.205 | 13.91 | 1.49 |
| O9 | 1 | 0.210 0.614 0.499 | 6 | 7.225 | -1.225 | 13.47 | 1.48 |

For an error bar the charges were found again in r²SCAN with lighter settings: 500 eV, a 2×2×2 mesh, a grid of 80×80×96 points and no rVV10.

```
* Integrated atomic properties
# Integrable properties 1 to 4
# Id   cp   ncp   Name  Z   mult     Volume            Pop             Lap          electrons
  1    1    1      O    8   --   9.09849110E+01  9.43184929E+00 -1.02539899E+00  7.23466472E+00
  2    2    2      O    8   --   9.16006654E+01  9.18470252E+00  2.20618014E-01  7.22576749E+00
  3    3    3      O    8   --   9.23111467E+01  9.16865367E+00  3.17587854E+00  7.21279835E+00
  4    4    4      O    8   --   8.36045146E+01  9.20845956E+00  1.72237345E+00  7.23124515E+00
  5    5    5      O    8   --   8.78495868E+01  9.16847022E+00  6.33248713E-01  7.21824423E+00
  6    6    6      O    8   --   8.07393240E+01  9.25789367E+00  8.57199599E-01  7.21770903E+00
  7    7    7      O    8   --   9.00083481E+01  9.19303347E+00 -4.22163033E-01  7.22768655E+00
  8    8    8      O    8   --   9.39151598E+01  9.17105011E+00 -1.97773823E-01  7.20553584E+00
  9    9    9      O    8   --   9.11488499E+01  9.30648815E+00  1.92378078E-01  7.22716934E+00
  10   10   10     Zn   30  --   7.16757466E+01  2.75307798E+01  9.66110528E-01  1.06702198E+01
  11   11   11     Zn   30  --   6.48503749E+01  2.73969890E+01 -2.11043382E-01  1.06340507E+01
  12   12   12     Zn   30  --   6.57529156E+01  2.84616087E+01 -4.49042146E+00  1.06183477E+01
  13   13   13     As   33  --   5.14659057E+01  2.91559742E+01 -6.30471893E-01  1.22204916E+01
  14   14   14     As   33  --   5.12635796E+01  2.94437207E+01 -5.61590389E-01  1.22093605E+01
  15   15   15     Ag   47  --   1.25546278E+02  4.44144385E+01 -5.91832603E-01  1.83272486E+01
  16   16   16     Ag   47  --   1.23914061E+02  4.50202106E+01  3.62888647E-01  1.83194615E+01
------------------------------------------------------------------------------------------------
  Sum                            1.35663137E+03  3.14514322E+02 -2.18070006E-12  1.58000001E+02
```

critic2 took 2.9 s, reading the grids included, with 16 threads (AMD EPYC).

Then they were found with those settings in the hybrid HSE06.

```
       N       E                     dE             d eps       ncg     rms          rms(c)
DAV:   1    -0.952994852307E+02   -0.95299E+02   -0.27688E+00  2304   0.543E+01    0.298E+00
DAV:   2    -0.953861083704E+02   -0.86623E-01   -0.82330E-01  2162   0.752E+00    0.225E+00
DAV:   3    -0.953849847421E+02    0.11236E-02   -0.48066E-02  2436   0.366E+00    0.164E+00
DAV:   4    -0.953820901706E+02    0.28946E-02   -0.10311E-02  1994   0.216E+00    0.118E+00
DAV:   5    -0.953807368465E+02    0.13533E-02   -0.17206E-03  1116   0.897E-01    0.856E-01
DAV:   6    -0.953800577733E+02    0.67907E-03   -0.18172E-03  1166   0.391E-01    0.622E-01
DAV:   7    -0.953796504713E+02    0.40730E-03   -0.57350E-04   878   0.257E-01    0.455E-01
DAV:   8    -0.953794071515E+02    0.24332E-03   -0.24996E-04   826   0.211E-01    0.331E-01
DAV:   9    -0.953792873410E+02    0.11981E-03   -0.29641E-04   806   0.173E-01    0.237E-01
DAV:  10    -0.953792253351E+02    0.62006E-04   -0.17454E-04   778   0.201E-01    0.169E-01
DAV:  11    -0.953792012457E+02    0.24089E-04   -0.18257E-04   754   0.133E-01    0.118E-01
DAV:  12    -0.953791897032E+02    0.11542E-04   -0.99104E-05   750   0.180E-01    0.822E-02
DAV:  13    -0.953791868046E+02    0.28986E-05   -0.82569E-05   748   0.101E-01    0.562E-02
DAV:  14    -0.953791867732E+02    0.31457E-07   -0.54783E-05   748   0.139E-01
   1 F= -.95379187E+02 E0= -.95379187E+02  d E =-.641956E-79
```

```
* Integrated atomic properties
# Integrable properties 1 to 4
# Id   cp   ncp   Name  Z   mult     Volume            Pop             Lap          electrons
  1    1    1      O    8   --   9.18306097E+01  9.45010283E+00 -9.69172558E-01  7.25258599E+00
  2    2    2      O    8   --   9.23337357E+01  9.20628293E+00  1.47740074E-01  7.24762061E+00
  3    3    3      O    8   --   9.31551231E+01  9.19061247E+00  3.11296270E+00  7.23496501E+00
  4    4    4      O    8   --   8.41941254E+01  9.22668537E+00  1.72656162E+00  7.24971109E+00
  5    5    5      O    8   --   8.85772076E+01  9.18958258E+00  6.35379705E-01  7.23963029E+00
  6    6    6      O    8   --   8.13229654E+01  9.27717681E+00  8.08448139E-01  7.23724740E+00
  7    7    7      O    8   --   9.07842485E+01  9.21310768E+00 -3.81585419E-01  7.24809030E+00
  8    8    8      O    8   --   9.48212778E+01  9.19205000E+00 -1.59617373E-01  7.22685308E+00
  9    9    9      O    8   --   9.19181625E+01  9.32405373E+00  1.81280351E-01  7.24525634E+00
  10   10   10     Zn   30  --   7.06824122E+01  2.75169422E+01  9.78028940E-01  1.06564860E+01
  11   11   11     Zn   30  --   6.40659928E+01  2.73854479E+01 -1.55786559E-01  1.06226064E+01
  12   12   12     Zn   30  --   6.49373513E+01  2.84491721E+01 -4.54449730E+00  1.06059316E+01
  13   13   13     As   33  --   5.02202746E+01  2.91002275E+01 -5.79351394E-01  1.21629743E+01
  14   14   14     As   33  --   5.00297522E+01  2.93875917E+01 -4.65936693E-01  1.21514548E+01
  15   15   15     Ag   47  --   1.24717538E+02  4.44011675E+01 -5.48509920E-01  1.83139756E+01
  16   16   16     Ag   47  --   1.23040590E+02  4.50053790E+01  2.14055682E-01  1.83046123E+01
------------------------------------------------------------------------------------------------
  Sum                            1.35663137E+03  3.14515582E+02  4.71317430E-13  1.58000001E+02
```

The error bar is the root of the sum of the squares of the two changes in each element's mean. It covers the settings and the choice between these two functionals, and not the choice of how to divide space.

| Element | First run (e) | Lighter settings (e) | HSE06 (e) | ± |
| --- | --- | --- | --- | --- |
| Zn | +1.358 | +1.359 | +1.372 | 0.013 |
| Ag | +0.672 | +0.677 | +0.691 | 0.015 |
| As | +2.789 | +2.785 | +2.843 | 0.058 |
| O | -1.222 | -1.222 | -1.242 | 0.020 |

Hirshfeld's rule divides space otherwise. It shares the density at each point among the atoms in proportion to their free, neutral densities, and usually gives smaller charges. Here it was applied to the smooth valence density of the first run.

```
* Integrated atomic properties
# Integrable properties 1 to 4
# Id   cp   ncp   Name  Z   mult     Volume            Pop             Lap          electrons
  1    1    1      O    8   --   5.60910580E+01  8.37830767E+00 -1.86630997E+00  6.37455504E+00
  2    2    2      O    8   --   5.85058344E+01  8.37540815E+00 -2.02911000E+00  6.35472361E+00
  3    3    3      O    8   --   5.89460431E+01  8.32511151E+00 -2.02806748E+00  6.34719600E+00
  4    4    4      O    8   --   5.32564709E+01  8.29609722E+00 -2.16004371E+00  6.31743991E+00
  5    5    5      O    8   --   5.66932744E+01  8.31992641E+00 -2.06654369E+00  6.34446347E+00
  6    6    6      O    8   --   5.26262715E+01  8.28596469E+00 -2.14916670E+00  6.31780074E+00
  7    7    7      O    8   --   5.72339042E+01  8.32181475E+00 -2.07280897E+00  6.34442593E+00
  8    8    8      O    8   --   5.98672734E+01  8.30965727E+00 -2.03108883E+00  6.33827863E+00
  9    9    9      O    8   --   5.66628230E+01  8.33186241E+00 -2.14244191E+00  6.31043069E+00
  10   10   10     Zn   30  --   1.12571094E+02  2.93105724E+01  2.21265536E+00  1.16057948E+01
  11   11   11     Zn   30  --   1.03166487E+02  3.05691319E+01  2.40911319E+00  1.16173748E+01
  12   12   12     Zn   30  --   1.07984981E+02  2.98960814E+01  2.45886297E+00  1.15999576E+01
  13   13   13     As   33  --   1.18263677E+02  3.30366743E+01  4.60574621E+00  1.43441239E+01
  14   14   14     As   33  --   1.17293999E+02  3.35561582E+01  4.59697537E+00  1.43347911E+01
  15   15   15     Ag   47  --   1.44169858E+02  5.03602053E+01  1.12406985E+00  1.87259813E+01
  16   16   16     Ag   47  --   1.43298319E+02  4.52377155E+01  1.13815830E+00  1.87226607E+01
------------------------------------------------------------------------------------------------
  Sum                            1.35663137E+03  3.26910689E+02 -5.46637402E-10  1.57999998E+02
```

critic2 took 8.8 s, reading the grids included, with 16 threads (Intel(R) Xeon(R) Processor).

| Element | Valence | Mean N | Hirshfeld charge (e) | Bader charge (e) |
| --- | --- | --- | --- | --- |
| Zn | 12 | 11.608 | +0.392 | +1.358 |
| Ag | 19 | 18.724 | +0.276 | +0.672 |
| As | 15 | 14.339 | +0.661 | +2.789 |
| O | 6 | 6.339 | -0.339 | -1.222 |

The nominal charges are oxidation states that were assumed with the composition, and not calculated, so they need not be this structure's. Against them the mean Bader charges are Zn +1.36 for +2 (68%), Ag +0.67 for +1 (67%), As +2.79 for +5 (56%) and O -1.22 for -2 (61%).

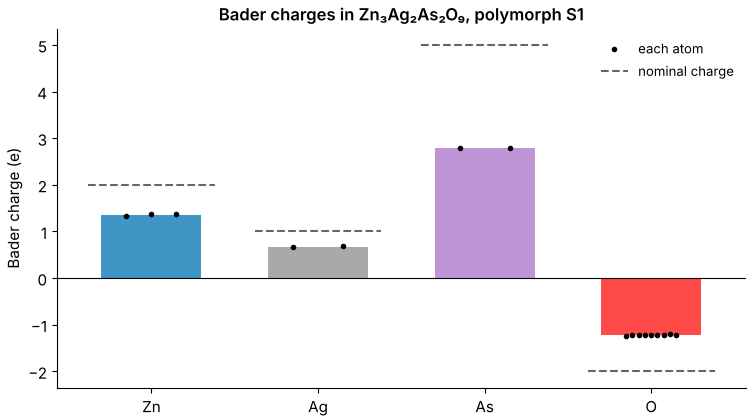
The Bader charge of each atom (dots) and each element's mean (bars), with the assumed nominal charges (dashed).

Neighbours are pairs with no third atom in the sphere that they span, and within 1.2 times either atom's nearest distance, with each distance scaled by the two covalent radii. A contact with under a fifth of the density of the densest one between the same elements is left out, as is one whose line dips twice. Along each pair's straight line the density of all electrons was interpolated, and its least value found. That lies close to the bond critical point of an unbent bond. It is low where closed shells touch, and higher where electrons are shared. Its place divides the distance into two radii.

| Pair | Distance (Å) | In the cell | Least density (e/Å³) | First radius (Å) | Second radius (Å) |
| --- | --- | --- | --- | --- | --- |
| As2–O2 | 1.669 | 1 | 1.430 | 0.80 | 0.87 |
| As1–O3 | 1.689 | 1 | 1.374 | 0.81 | 0.88 |
| As1–O5 | 1.689 | 1 | 1.378 | 0.81 | 0.88 |
| As2–O7 | 1.699 | 1 | 1.348 | 0.82 | 0.88 |
| As2–O6 | 1.702 | 1 | 1.338 | 0.82 | 0.89 |
| As1–O8 | 1.704 | 1 | 1.336 | 0.82 | 0.89 |
| As1–O4 | 1.715 | 1 | 1.301 | 0.82 | 0.89 |
| As2–O9 | 1.723 | 1 | 1.275 | 0.83 | 0.90 |
| Zn2–O1 | 1.897 | 1 | 0.713 | 0.93 | 0.97 |
| Zn1–O1 | 1.898 | 1 | 0.718 | 0.93 | 0.97 |
| Zn3–O1 | 1.906 | 1 | 0.691 | 0.93 | 0.97 |
| Zn1–O9 | 1.960 | 1 | 0.596 | 0.96 | 1.00 |
| Zn2–O4 | 1.991 | 1 | 0.563 | 0.98 | 1.02 |
| Zn1–O8 | 2.006 | 1 | 0.540 | 0.98 | 1.02 |
| Zn1–O7 | 2.018 | 1 | 0.515 | 0.99 | 1.03 |
| Zn3–O9 | 2.041 | 1 | 0.495 | 1.00 | 1.04 |
| Zn2–O5 | 2.049 | 1 | 0.487 | 1.00 | 1.04 |
| Zn3–O6 | 2.068 | 1 | 0.457 | 1.01 | 1.05 |
| Zn3–O3 | 2.077 | 1 | 0.440 | 1.02 | 1.06 |
| Zn2–O2 | 2.092 | 1 | 0.411 | 1.03 | 1.07 |
| Zn3–O4 | 2.150 | 1 | 0.373 | 1.05 | 1.10 |
| Zn2–O6 | 2.185 | 1 | 0.353 | 1.07 | 1.11 |
| Ag1–O3 | 2.320 | 1 | 0.353 | 1.21 | 1.11 |
| Ag2–O2 | 2.353 | 1 | 0.330 | 1.22 | 1.13 |
| Ag1–O8 | 2.374 | 1 | 0.307 | 1.23 | 1.14 |
| Ag2–O5 | 2.405 | 1 | 0.285 | 1.25 | 1.15 |
| Ag1–O6 | 2.411 | 1 | 0.290 | 1.25 | 1.16 |
| Ag1–O7 | 2.420 | 1 | 0.280 | 1.26 | 1.16 |
| Ag2–O4 | 2.441 | 1 | 0.272 | 1.27 | 1.17 |
| Ag2–O1 | 2.541 | 1 | 0.231 | 1.32 | 1.22 |
| Ag1–Ag2 | 2.830 | 1 | 0.207 | 1.42 | 1.42 |
| Zn2–Ag2 | 3.132 | 1 | 0.103 | 1.50 | 1.63 |

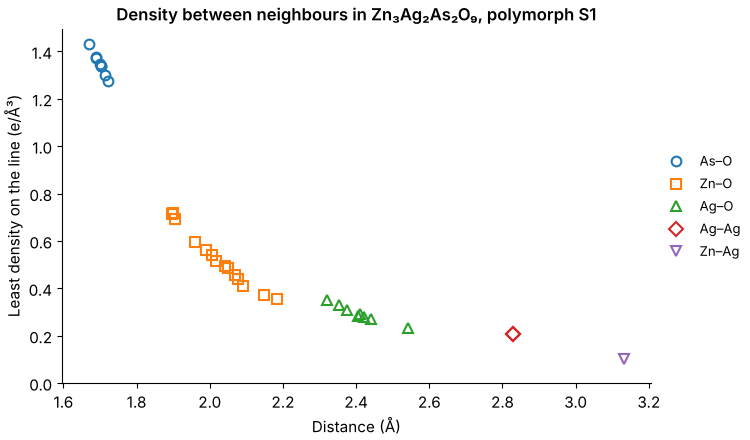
The least electron density on the straight line between each pair of neighbours, against their distance.

This is the density in e/Å³ along the densest contact of each pair of elements, against the share of the way from the first atom to the second.

| Share | As–O, 1.67 Å | Zn–O, 1.90 Å | Ag–O, 2.32 Å | Ag–Ag, 2.83 Å | Zn–Ag, 3.13 Å |
| --- | --- | --- | --- | --- | --- |
| 0.15 | 74.7 | 46.4 | 20.9 | 15.2 | 10.2 |
| 0.20 | 35.7 | 22.8 | 13.4 | 7.74 | 2.64 |
| 0.25 | 14.7 | 9.82 | 7.23 | 3.28 | 0.843 |
| 0.30 | 6.12 | 4.22 | 3.47 | 1.41 | 0.356 |
| 0.35 | 2.92 | 1.97 | 1.65 | 0.667 | 0.195 |
| 0.40 | 1.8 | 1.09 | 0.838 | 0.362 | 0.132 |
| 0.45 | 1.47 | 0.774 | 0.485 | 0.24 | 0.108 |
| 0.50 | 1.45 | 0.723 | 0.362 | 0.207 | 0.104 |
| 0.55 | 1.61 | 0.834 | 0.372 | 0.24 | 0.125 |
| 0.60 | 1.94 | 1.1 | 0.488 | 0.362 | 0.189 |
| 0.65 | 2.42 | 1.57 | 0.747 | 0.668 | 0.352 |
| 0.70 | 3.11 | 2.3 | 1.24 | 1.42 | 0.794 |
| 0.75 | 4.05 | 3.38 | 2.11 | 3.29 | 2.02 |
| 0.80 | 5.19 | 4.86 | 3.56 | 7.75 | 5.43 |
| 0.85 | 7.08 | 6.73 | 5.64 | 15.2 | 12.9 |

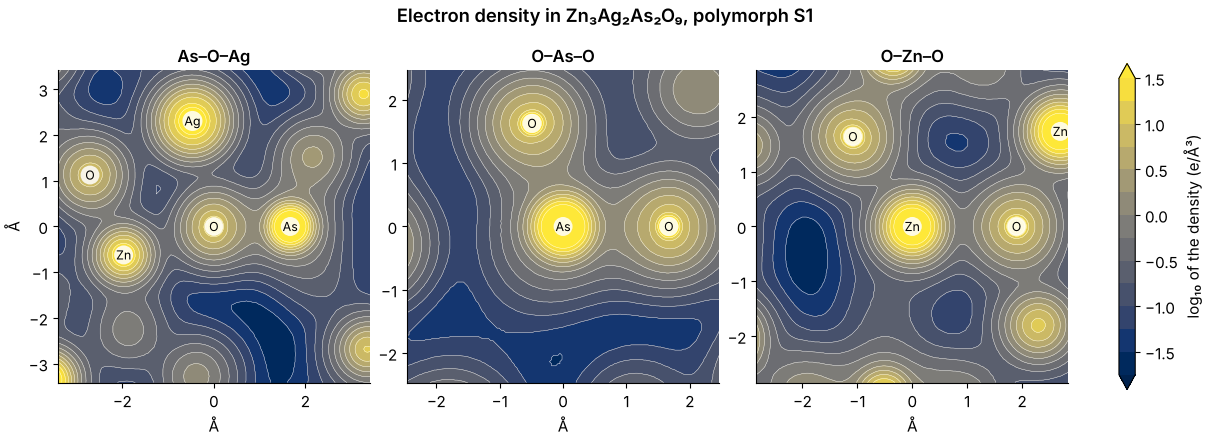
The density of all electrons in planes through As–O–Ag, O–As–O and O–Zn–O, with contours a quarter of a decade apart. Atoms within 0.35 Å of a plane are labelled.

The electron localisation function, ELF, is near 1 where electrons pair, 0.5 in a uniform gas, and near 0 between closed shells. It was found from the smooth valence orbitals on a grid of 36×36×40 points, so it is only qualitative near a nucleus, and means nothing inside the cores. These are its values along the same lines.

| Share | As–O | Zn–O | Ag–O | Ag–Ag | Zn–Ag |
| --- | --- | --- | --- | --- | --- |
| 0.25 | 0.44 | 0.03 | 0.61 | 0.55 | 0.16 |
| 0.30 | 0.54 | 0.07 | 0.54 | 0.43 | 0.13 |
| 0.35 | 0.63 | 0.13 | 0.41 | 0.31 | 0.09 |
| 0.40 | 0.70 | 0.17 | 0.24 | 0.21 | 0.07 |
| 0.45 | 0.74 | 0.20 | 0.12 | 0.14 | 0.05 |
| 0.50 | 0.75 | 0.28 | 0.09 | 0.10 | 0.05 |
| 0.55 | 0.77 | 0.46 | 0.15 | 0.13 | 0.06 |
| 0.60 | 0.78 | 0.69 | 0.40 | 0.21 | 0.10 |
| 0.65 | 0.78 | 0.82 | 0.70 | 0.31 | 0.17 |
| 0.70 | 0.74 | 0.83 | 0.83 | 0.43 | 0.31 |
| 0.75 | 0.67 | 0.81 | 0.86 | 0.55 | 0.48 |

| Pair | Mean ELF where the density is least |
| --- | --- |
| As–O | 0.74 |
| Zn–O | 0.17 |
| Ag–O | 0.08 |
| Ag–Ag | 0.10 |
| Zn–Ag | 0.05 |

Its maxima above 0.6 that lie over 0.45 Å from every nucleus mark bonding pairs, lone pairs, or the closed outer shell of an anion or a cation. One this close to a heavy atom can lie inside its core. In a void with almost no density the function is unreliable. Those over 0.5 Å beyond the nearest atom's covalent radius aren't listed. This is the highest beside each site.

| Nearest site | ELF | Fractional position | Distance (Å) | Next nearest | Its distance (Å) |
| --- | --- | --- | --- | --- | --- |
| O9 | 0.89 | 0.250 0.611 0.425 | 0.59 | As2 | 1.98 |
| O5 | 0.88 | 0.139 0.556 0.825 | 0.58 | As1 | 1.90 |
| O8 | 0.88 | 0.694 0.861 0.950 | 0.60 | As1 | 1.86 |
| O3 | 0.88 | 0.194 0.056 0.250 | 0.54 | As1 | 1.90 |
| O7 | 0.88 | 0.778 0.694 0.525 | 0.62 | As2 | 1.96 |
| O6 | 0.88 | 0.917 0.222 0.600 | 0.59 | Zn2 | 1.63 |
| O4 | 0.87 | 0.083 0.944 0.750 | 0.62 | Zn3 | 1.63 |
| O2 | 0.87 | 0.861 0.222 0.125 | 0.57 | As2 | 1.87 |
| O1 | 0.86 | 0.444 0.222 0.775 | 0.61 | Zn3 | 1.88 |
| Ag2 | 0.63 | 0.361 0.417 0.050 | 0.54 | O5 | 1.90 |
| Ag1 | 0.63 | 0.667 0.917 0.325 | 0.53 | O6 | 1.89 |

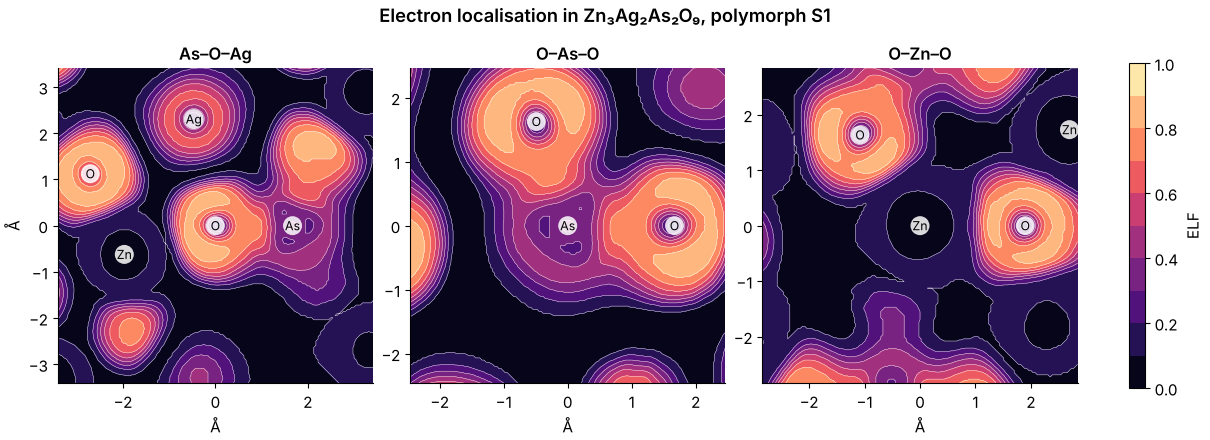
The electron localisation function of the valence electrons in planes through As–O–Ag, O–As–O and O–Zn–O. Atoms within 0.35 Å of a plane are labelled, and values inside their cores mean nothing. Any specks or ragged edges where the density is low are numerical noise.

VASP averages an electron's electrostatic energy in the smooth density over a small sphere round each nucleus. Between atoms of one element, a lower energy tends to bind the core electrons more tightly. It isn't a core level, which also feels exchange and correlation, and the true shape of the atom's own shells inside its sphere. So calculated core levels can split by more or less. These are VASP's values in eV, with the atoms in order of atomic number.

```
 average (electrostatic) potential at core
       1-119.3509       2-120.2383       3-120.4298       4-120.6765       5-120.3572
       6-120.7096       7-120.5343       8-120.5110       9-121.0136      10 -68.7562
      11 -68.5561      12 -68.6877      13 -39.4647      14 -39.6243      15 -93.9092
      16 -93.7544
```

| Site | Energy at the core (eV) | Below the element's mean (eV) | Madelung potential of the Bader charges (V) | Of the nominal charges (V) |
| --- | --- | --- | --- | --- |
| Zn1 | -68.756 | +0.09 | -15.95 | -25.11 |
| Zn2 | -68.556 | -0.11 | -16.86 | -26.07 |
| Zn3 | -68.688 | +0.02 | -17.20 | -26.58 |
| Ag1 | -93.909 | +0.08 | -7.66 | -11.87 |
| Ag2 | -93.754 | -0.08 | -7.87 | -12.20 |
| As1 | -39.465 | -0.08 | -30.44 | -52.77 |
| As2 | -39.624 | +0.08 | -30.39 | -52.47 |
| O1 | -119.351 | -1.07 | +13.54 | +20.16 |
| O2 | -120.238 | -0.19 | +16.34 | +27.79 |
| O3 | -120.430 | +0.01 | +16.08 | +27.35 |
| O4 | -120.677 | +0.25 | +16.05 | +26.43 |
| O5 | -120.357 | -0.07 | +16.09 | +27.23 |
| O6 | -120.710 | +0.29 | +16.19 | +26.88 |
| O7 | -120.534 | +0.11 | +16.42 | +27.59 |
| O8 | -120.511 | +0.09 | +15.92 | +27.04 |
| O9 | -121.014 | +0.59 | +16.86 | +27.98 |

The Madelung potentials are Ewald sums over point charges at the other nuclei. A higher one binds electrons more tightly, but it leaves out the atom's own charge and the shapes of its neighbours, so it need not follow small shifts. Their energy, E = ½ Σ qV, is -13.23 eV per atom with the Bader charges and -36.96 with the nominal ones.
